# Local structure and the atoms' vibrations: K3Np5Br28, polymorph S101

The nominal charges in K3Np5Br28 are K +1, Np +5 and Br -1.

The potential here is PET-OMat (pet-omat-s v1.0.0), an open one that learned PBE and covers these elements. It has no spin–orbit coupling, and no bar covers that. Np is given a mass of 237.05, and the heat and damage of radioactive decay are left out.

Total scattering and X-ray absorption fine structure see distances between atoms, blurred by vibration. Neighbours tend to move together, so the blur is less than their separate motions would give. For two atoms joined by the unit vector d, the mean square relative displacement is σ² = d·U₁·d + d·U₂·d − 2⟨(d·u₁)(d·u₂)⟩, where U is an atom's own mean square displacement and the last term is summed over all the phonons with their phases.

## Polymorph S101

The phonons are PET-OMat's, from a supercell of 144 atoms and a mesh of 12×6×6 wave vectors. Distances are those of its static structure, with no thermal expansion.

### Near contacts

Each row is a set of contacts that symmetry makes equal, in the first shell of its two elements. Two elements are listed if their shortest distance is within 1.25 times the larger of their nearest-neighbour distances. A shell ends at the widest gap in their distances that begins within 1.35 times the shortest. σ² is in Å². The last column is the share of the two atoms' separate motion at 300 K that their moving together removes.

| Pair | Length (Å) | In the primitive cell | σ² at 20 K | σ² at 100 K | σ² at 200 K | σ² at 300 K | σ² at 450 K | σ² at 600 K | Correlation |
| --- | --- | --- | --- | --- | --- | --- | --- | --- | --- |
| K–Br | 3.386 | 1 | 0.0084 | 0.0180 | 0.0338 | 0.0501 | 0.0748 | 0.0995 | 74% |
| K–Br | 3.396 | 1 | 0.0088 | 0.0196 | 0.0370 | 0.0548 | 0.0818 | 0.1089 | 78% |
| K–Br | 3.434 | 1 | 0.0090 | 0.0201 | 0.0380 | 0.0563 | 0.0840 | 0.1119 | 69% |
| K–Br | 3.441 | 1 | 0.0097 | 0.0230 | 0.0437 | 0.0649 | 0.0970 | 0.1291 | 74% |
| K–Br | 3.447 | 1 | 0.0102 | 0.0253 | 0.0484 | 0.0719 | 0.1074 | 0.1431 | 76% |
| K–Br | 3.453 | 1 | 0.0102 | 0.0251 | 0.0479 | 0.0713 | 0.1065 | 0.1418 | 85% |
| K–Br | 3.464 | 1 | 0.0101 | 0.0249 | 0.0476 | 0.0708 | 0.1057 | 0.1408 | 67% |
| K–Br | 3.466 | 1 | 0.0098 | 0.0242 | 0.0461 | 0.0686 | 0.1025 | 0.1364 | 66% |
| K–Br | 3.478 | 1 | 0.0104 | 0.0259 | 0.0496 | 0.0737 | 0.1101 | 0.1466 | 74% |
| K–Br | 3.482 | 1 | 0.0109 | 0.0280 | 0.0537 | 0.0800 | 0.1195 | 0.1592 | 71% |
| K–Br | 3.482 | 1 | 0.0110 | 0.0289 | 0.0555 | 0.0825 | 0.1234 | 0.1643 | 67% |
| K–Br | 3.498 | 1 | 0.0108 | 0.0283 | 0.0544 | 0.0809 | 0.1209 | 0.1611 | 57% |
| K–Br | 3.499 | 1 | 0.0110 | 0.0288 | 0.0554 | 0.0824 | 0.1232 | 0.1641 | 66% |
| K–Br | 3.513 | 1 | 0.0125 | 0.0351 | 0.0679 | 0.1012 | 0.1514 | 0.2016 | 67% |
| K–Br | 3.520 | 1 | 0.0115 | 0.0317 | 0.0611 | 0.0911 | 0.1362 | 0.1814 | 69% |
| K–Br | 3.538 | 1 | 0.0121 | 0.0335 | 0.0648 | 0.0965 | 0.1443 | 0.1922 | 61% |
| K–Br | 3.556 | 1 | 0.0131 | 0.0378 | 0.0734 | 0.1094 | 0.1637 | 0.2180 | 68% |
| K–Br | 3.579 | 1 | 0.0132 | 0.0395 | 0.0767 | 0.1144 | 0.1711 | 0.2280 | 59% |
| K–Br | 3.647 | 1 | 0.0180 | 0.0613 | 0.1204 | 0.1799 | 0.2695 | 0.3591 | 41% |
| K–Br | 3.660 | 1 | 0.0176 | 0.0603 | 0.1183 | 0.1767 | 0.2647 | 0.3527 | 38% |
| K–Br | 3.670 | 1 | 0.0189 | 0.0658 | 0.1293 | 0.1933 | 0.2896 | 0.3859 | 47% |
| K–Br | 3.724 | 1 | 0.0220 | 0.0824 | 0.1625 | 0.2431 | 0.3642 | 0.4855 | 32% |
| K–Br | 3.764 | 1 | 0.0258 | 0.0997 | 0.1971 | 0.2951 | 0.4422 | 0.5893 | 10% |
| Np–Br | 2.627 | 1 | 0.0014 | 0.0015 | 0.0022 | 0.0031 | 0.0044 | 0.0058 | 99% |
| Np–Br | 2.628 | 1 | 0.0014 | 0.0015 | 0.0022 | 0.0031 | 0.0044 | 0.0058 | 99% |
| Np–Br | 2.628 | 1 | 0.0014 | 0.0015 | 0.0022 | 0.0031 | 0.0044 | 0.0058 | 99% |
| Np–Br | 2.629 | 1 | 0.0014 | 0.0015 | 0.0022 | 0.0031 | 0.0044 | 0.0058 | 98% |
| Np–Br | 2.656 | 1 | 0.0015 | 0.0018 | 0.0027 | 0.0038 | 0.0055 | 0.0072 | 99% |
| Np–Br | 2.660 | 1 | 0.0015 | 0.0019 | 0.0029 | 0.0040 | 0.0059 | 0.0077 | 98% |
| Np–Br | 2.661 | 1 | 0.0015 | 0.0018 | 0.0027 | 0.0038 | 0.0055 | 0.0072 | 98% |
| Np–Br | 2.669 | 1 | 0.0015 | 0.0018 | 0.0027 | 0.0038 | 0.0055 | 0.0072 | 97% |
| Np–Br | 2.672 | 1 | 0.0015 | 0.0018 | 0.0028 | 0.0039 | 0.0057 | 0.0075 | 98% |
| Np–Br | 2.673 | 1 | 0.0015 | 0.0018 | 0.0027 | 0.0038 | 0.0056 | 0.0073 | 98% |
| Np–Br | 2.674 | 1 | 0.0015 | 0.0018 | 0.0028 | 0.0039 | 0.0057 | 0.0074 | 97% |
| Np–Br | 2.674 | 1 | 0.0015 | 0.0018 | 0.0027 | 0.0038 | 0.0055 | 0.0073 | 97% |
| Np–Br | 2.678 | 1 | 0.0015 | 0.0018 | 0.0028 | 0.0039 | 0.0056 | 0.0074 | 97% |
| Np–Br | 2.680 | 1 | 0.0015 | 0.0018 | 0.0027 | 0.0038 | 0.0055 | 0.0073 | 97% |
| Np–Br | 2.681 | 1 | 0.0015 | 0.0018 | 0.0027 | 0.0039 | 0.0056 | 0.0074 | 98% |
| Np–Br | 2.681 | 1 | 0.0015 | 0.0019 | 0.0028 | 0.0040 | 0.0058 | 0.0076 | 97% |
| Np–Br | 2.683 | 1 | 0.0015 | 0.0018 | 0.0027 | 0.0038 | 0.0055 | 0.0072 | 98% |
| Np–Br | 2.685 | 1 | 0.0015 | 0.0018 | 0.0028 | 0.0039 | 0.0057 | 0.0075 | 98% |
| Np–Br | 2.685 | 1 | 0.0015 | 0.0018 | 0.0028 | 0.0040 | 0.0057 | 0.0076 | 98% |
| Np–Br | 2.685 | 1 | 0.0016 | 0.0019 | 0.0028 | 0.0040 | 0.0058 | 0.0077 | 98% |
| Np–Br | 2.688 | 1 | 0.0016 | 0.0020 | 0.0030 | 0.0043 | 0.0062 | 0.0082 | 98% |
| Np–Br | 2.689 | 1 | 0.0015 | 0.0018 | 0.0027 | 0.0038 | 0.0055 | 0.0073 | 98% |
| Np–Br | 2.690 | 1 | 0.0016 | 0.0019 | 0.0028 | 0.0040 | 0.0058 | 0.0076 | 97% |
| Np–Br | 2.700 | 1 | 0.0016 | 0.0019 | 0.0028 | 0.0040 | 0.0058 | 0.0076 | 97% |
| Np–Br | 2.700 | 1 | 0.0016 | 0.0019 | 0.0028 | 0.0040 | 0.0058 | 0.0076 | 97% |
| Np–Br | 2.730 | 1 | 0.0017 | 0.0021 | 0.0034 | 0.0048 | 0.0070 | 0.0093 | 97% |
| Np–Br | 2.862 | 1 | 0.0022 | 0.0032 | 0.0055 | 0.0080 | 0.0118 | 0.0157 | 95% |
| Np–Br | 2.865 | 1 | 0.0023 | 0.0033 | 0.0056 | 0.0082 | 0.0121 | 0.0160 | 94% |
| Np–Br | 2.867 | 1 | 0.0023 | 0.0033 | 0.0057 | 0.0083 | 0.0122 | 0.0162 | 95% |
| Np–Br | 2.868 | 1 | 0.0023 | 0.0033 | 0.0057 | 0.0083 | 0.0123 | 0.0163 | 94% |

Where a shell is narrow, a measurement sees its thermal σ² and the static variance of its lengths added together. By kind, and split at any gap of over 0.2 Å, these are:

| Pair | Contacts in the primitive cell | Mean length (Å) | Static variance (Å²) | Thermal σ² at 20 K (Å²) | At 300 K | Range of lengths (Å) | Range of σ² at 300 K |
| --- | --- | --- | --- | --- | --- | --- | --- |
| K–Br | 23 | 3.526 | 0.0101 | 0.0128 | 0.1091 | 3.386 to 3.764 | 0.0501 to 0.2951 |
| Np–Br | 30 | 2.699 | 0.0048 | 0.0016 | 0.0044 | 2.627 to 2.868 | 0.0031 to 0.0083 |

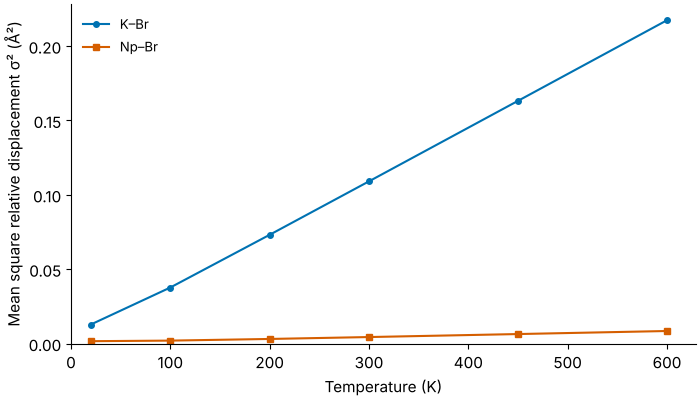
The mean σ² of each kind of near contact in S101. A stiff bond has a small value that rises slowly.

### Pair distribution

Every pair within 13.5 Å adds a Gaussian of variance σ² at its distance. With ρᵢⱼ(r) the pairs of two elements per Å and per atom, each counted from both of its atoms, ρ the atoms per Å³ and w an element's weight, G(r) = Σ wᵢ·wⱼ·ρᵢⱼ(r)/(⟨w⟩²·r) − 4πr·ρ. Here ρ = 1/49.242. For X-rays w is taken as the atomic number, and for neutrons it is the natural element's scattering length in pymatgen's table. At 300 K, in 1/Å²:

| r (Å) | X-rays | neutrons |
| --- | --- | --- |
| 1.20 | −0.31 | −0.31 |
| 1.30 | −0.33 | −0.33 |
| 1.40 | −0.36 | −0.36 |
| 1.50 | −0.38 | −0.38 |
| 1.60 | −0.41 | −0.41 |
| 1.70 | −0.43 | −0.43 |
| 1.80 | −0.46 | −0.46 |
| 1.90 | −0.48 | −0.48 |
| 2.00 | −0.51 | −0.51 |
| 2.10 | −0.54 | −0.54 |
| 2.20 | −0.56 | −0.56 |
| 2.30 | −0.59 | −0.59 |
| 2.40 | −0.61 | −0.61 |
| 2.50 | −0.45 | −0.49 |
| 2.60 | 2.83 | 2.03 |
| 2.70 | 4.94 | 3.65 |
| 2.80 | 0.75 | 0.43 |
| 2.90 | −0.09 | −0.22 |
| 3.00 | −0.49 | −0.52 |
| 3.10 | −0.66 | −0.62 |
| 3.20 | −0.64 | −0.59 |
| 3.30 | −0.60 | −0.52 |
| 3.40 | −0.50 | −0.38 |
| 3.50 | −0.26 | −0.07 |
| 3.60 | 0.17 | 0.51 |
| 3.70 | 0.62 | 1.12 |
| 3.80 | 0.77 | 1.32 |
| 3.90 | 0.50 | 0.98 |
| 4.00 | 0.08 | 0.42 |
| 4.10 | −0.23 | 0.00 |
| 4.20 | −0.33 | −0.20 |
| 4.30 | −0.30 | −0.27 |
| 4.40 | −0.35 | −0.33 |
| 4.50 | −0.46 | −0.39 |
| 4.60 | −0.51 | −0.43 |
| 4.70 | −0.50 | −0.43 |
| 4.80 | −0.48 | −0.42 |
| 4.90 | −0.46 | −0.42 |
| 5.00 | −0.44 | −0.41 |
| 5.10 | −0.41 | −0.39 |
| 5.20 | −0.29 | −0.24 |
| 5.30 | −0.06 | 0.04 |
| 5.40 | −0.06 | 0.03 |
| 5.50 | −0.17 | −0.14 |
| 5.60 | −0.21 | −0.22 |
| 5.70 | −0.26 | −0.28 |
| 5.80 | −0.28 | −0.32 |
| 5.90 | −0.29 | −0.32 |
| 6.00 | −0.29 | −0.32 |
| 6.10 | −0.28 | −0.29 |
| 6.20 | −0.24 | −0.24 |
| 6.30 | −0.17 | −0.17 |
| 6.40 | −0.10 | −0.10 |
| 6.50 | −0.05 | −0.03 |
| 6.60 | −0.03 | 0.02 |
| 6.70 | −0.02 | 0.06 |
| 6.80 | 0.00 | 0.10 |
| 6.90 | 0.04 | 0.15 |
| 7.00 | 0.09 | 0.18 |
| 7.10 | 0.15 | 0.22 |
| 7.20 | 0.23 | 0.27 |
| 7.30 | 0.34 | 0.32 |
| 7.40 | 0.46 | 0.38 |
| 7.50 | 0.59 | 0.44 |
| 7.60 | 0.69 | 0.49 |
| 7.70 | 0.75 | 0.51 |
| 7.80 | 0.75 | 0.49 |
| 7.90 | 0.70 | 0.44 |
| 8.00 | 0.60 | 0.36 |

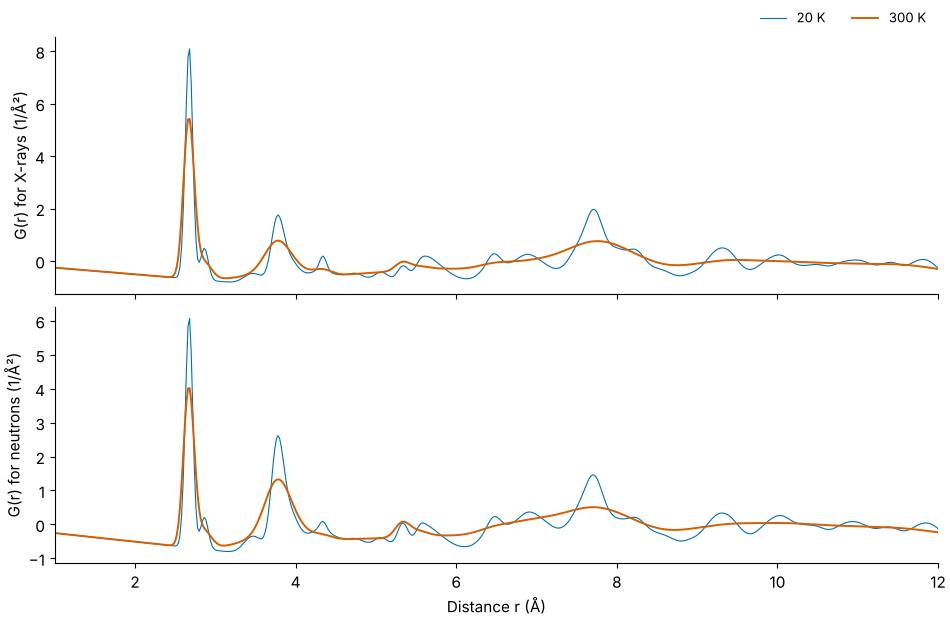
The reduced pair distribution function of S101 at 20 and 300 K, weighted for X-rays and for neutrons. The peaks' widths come from harmonic vibration alone, with no instrument's blur.

### Kinetic energies and isotopes

An atom's kinetic energy K is half of its share of every mode's energy, and its mean force constant is its mass times its mean square angular frequency. K exceeds the classical 3kT/2 by an amount that, when hot, goes as the force constant over the mass, so among one element's sites the stiffest draws the heavy isotopes most. Modes too soft to count elsewhere are given their classical energy here. For a nominal isotope one unit heavier than the element's mean mass m, whether or not it has one, ln β = (K/kT − 3/2)/(m + 1), to first order in the mass. For the first site below at 300 K that is (39.169/25.852 − 1.5)/(39.10 + 1) = 0.38×10⁻³. Between two phases at equilibrium the difference of their 1000 ln β is the vibrational part of the fractionation, per thousand. In the heaviest elements the nucleus's size matters more.

| Element | Atoms | Nearest neighbour (Å) | K at 20 K (meV) | K at 300 K | K at 600 K | Force constant (N/m) | 1000 ln β at 300 K | At 600 K |
| --- | --- | --- | --- | --- | --- | --- | --- | --- |
| K | 1 | 3.386 | 6.546 | 39.169 | 77.752 | 12 | 0.38 | 0.09 |
| K | 1 | 3.482 | 5.967 | 39.089 | 77.712 | 10 | 0.30 | 0.08 |
| K | 1 | 3.396 | 6.848 | 39.199 | 77.767 | 13 | 0.41 | 0.10 |
| Br | 1 | 2.681 | 8.204 | 39.586 | 77.963 | 52 | 0.39 | 0.10 |
| Br | 1 | 2.685 | 8.106 | 39.558 | 77.949 | 50 | 0.37 | 0.09 |
| Br | 1 | 2.689 | 7.927 | 39.554 | 77.947 | 50 | 0.37 | 0.09 |
| Br | 1 | 2.700 | 7.928 | 39.540 | 77.940 | 49 | 0.36 | 0.09 |
| Br | 1 | 2.862 | 8.644 | 39.521 | 77.929 | 47 | 0.36 | 0.09 |
| Br | 1 | 2.680 | 8.224 | 39.580 | 77.960 | 51 | 0.38 | 0.10 |
| Br | 1 | 2.688 | 8.169 | 39.550 | 77.945 | 49 | 0.37 | 0.09 |
| Br | 1 | 2.661 | 8.503 | 39.644 | 77.993 | 56 | 0.41 | 0.10 |
| Br | 1 | 2.674 | 8.208 | 39.586 | 77.963 | 52 | 0.39 | 0.10 |
| Br | 1 | 2.627 | 8.806 | 39.725 | 78.034 | 61 | 0.45 | 0.11 |
| Br | 1 | 2.685 | 8.200 | 39.565 | 77.953 | 50 | 0.38 | 0.09 |
| Br | 1 | 2.867 | 8.566 | 39.506 | 77.922 | 46 | 0.35 | 0.09 |
| Br | 1 | 2.628 | 8.540 | 39.694 | 78.018 | 59 | 0.44 | 0.11 |
| Br | 1 | 2.660 | 8.278 | 39.607 | 77.974 | 53 | 0.40 | 0.10 |
| Br | 1 | 2.678 | 8.248 | 39.583 | 77.962 | 52 | 0.38 | 0.10 |
| Br | 1 | 2.700 | 7.896 | 39.534 | 77.937 | 48 | 0.36 | 0.09 |
| Br | 1 | 2.669 | 8.440 | 39.620 | 77.980 | 54 | 0.40 | 0.10 |
| Br | 1 | 2.672 | 8.316 | 39.590 | 77.965 | 52 | 0.39 | 0.10 |
| Br | 1 | 2.685 | 8.230 | 39.570 | 77.955 | 51 | 0.38 | 0.10 |
| Br | 1 | 2.681 | 8.051 | 39.561 | 77.951 | 50 | 0.37 | 0.09 |
| Br | 1 | 2.673 | 8.084 | 39.562 | 77.951 | 50 | 0.37 | 0.09 |
| Br | 1 | 2.690 | 8.002 | 39.542 | 77.941 | 49 | 0.37 | 0.09 |
| Br | 1 | 2.730 | 7.958 | 39.486 | 77.912 | 45 | 0.34 | 0.09 |
| Br | 1 | 2.629 | 8.525 | 39.693 | 78.018 | 59 | 0.44 | 0.11 |
| Br | 1 | 2.656 | 8.471 | 39.639 | 77.990 | 55 | 0.41 | 0.10 |
| Br | 1 | 2.628 | 8.422 | 39.677 | 78.010 | 58 | 0.43 | 0.11 |
| Br | 1 | 2.674 | 8.266 | 39.591 | 77.966 | 52 | 0.39 | 0.10 |
| Br | 1 | 2.683 | 8.024 | 39.570 | 77.955 | 51 | 0.38 | 0.10 |
| Np | 1 | 2.681 | 9.828 | 39.962 | 78.154 | 225 | not calculated | not calculated |
| Np | 1 | 2.628 | 11.142 | 40.298 | 78.325 | 290 | not calculated | not calculated |
| Np | 1 | 2.681 | 9.796 | 39.953 | 78.150 | 224 | not calculated | not calculated |
| Np | 1 | 2.674 | 10.795 | 40.195 | 78.272 | 270 | not calculated | not calculated |
| Np | 1 | 2.627 | 11.571 | 40.433 | 78.394 | 316 | not calculated | not calculated |

## Limits

As a test, six supercells were drawn from the harmonic phonons' own distribution of displacements, with zero-point motion. This is the rms force that the harmonic constants miss in them, as a share of the whole, at the first of 100, 300 and 600 K where it passes 40%. A large share need not shift an element's mean frequency much.

| T (K) | All atoms of S101 | K | Br | Np |
| --- | --- | --- | --- | --- |
| 100 | 29% | 52% | 34% | 20% |
| 300 | 60% | 87% | 62% | 40% |

The motion is harmonic, so the peaks are symmetric. These values have no error bar of their own. For these phonons DFT's structure of S101 was relaxed afresh in PET-OMat, which changed it by 37.7% in volume and up to 3.43 Å in an atom's place. The phonons are those of the result, which can differ from the search's structure too. With the force constants interpolated between the supercell's own wave vectors, S101 has imaginary modes down to 0.09i THz, which are left out of any sum that meets them. At q = (0, 1/2, 0) in the conventional cell's reciprocal axes, interpolation gives 0.09i THz, and a supercell that holds that wave vector gives 0.08 THz. So that mode is an artefact of the interpolation. The potential has no spins, so magnetic order, its heat capacity and its coupling to the lattice are left out. In S101 60% of the rms force at 300 K isn't harmonic, so its values at that temperature and above are rough. For K in S101 52% of the rms force isn't harmonic at 100 K, so that element's motion is rough from there. No separate long-range electric term is added to the phonons, so the splitting of longitudinal from transverse optical modes is missing at Γ and rough near it.
